# The search for the structures of SmMgScInF11

The nominal charges in SmMgScInF11 are Sm +3, Mg +2, Sc +3, In +3 and F -1. A search relaxed 35423 starts, in cells of up to 60 atoms, and found 3939 distinct states, numbered from the lowest. These energies come from a learned interatomic potential, not from DFT, and are for static structures at zero pressure. They are in meV per atom above the lowest state. A structure is given by its space group, its conventional cell in Å and degrees, and one atom of each site, with its Wyckoff position and fractional coordinates. Wave vectors and meshes refer to the primitive cell that was calculated, which isn't always the one printed. An atom's neighbours are those within 1.2 times the distance of its nearest, with each distance scaled by the two atoms' covalent radii, and any within the sum of those radii.

## The course of the search

Of the states, 102 lie within 5 meV/atom of the lowest, 213 within 10, 2005 within 25, 2693 within 50 and 3854 within 100. After the first search, 3 more lineages each began from starts of their own, and then all were merged. Before the merger the first search ended at +1.5 meV/atom, and the others at +0.6, +1.6 and +3.4. No start reached the lowest state directly: it came from changing or reordering another, so a lower state may well exist. Within 50 meV/atom of it, starts reached 2687 states, 1943 of them only once and 247 twice. By the Chao1 estimate about 7607 more in that range were missed.

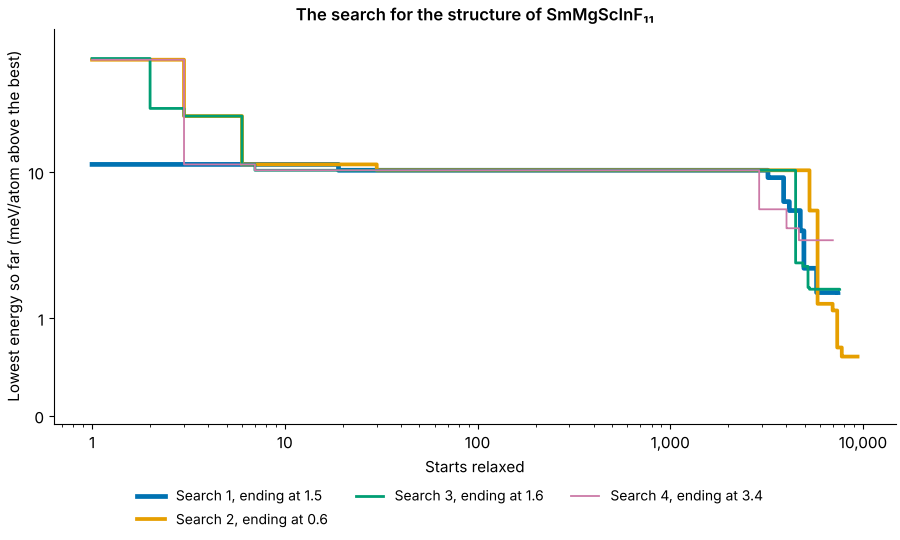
The lowest energy against the number of starts in 4 independent searches, which ended at 1.5, 0.6, 1.6 and 3.4 meV/atom above the lowest state. They were then merged, and 3,960 more starts, not shown, lowered it by 0.6 meV/atom. The energy axis is linear up to 1 meV/atom and logarithmic above.

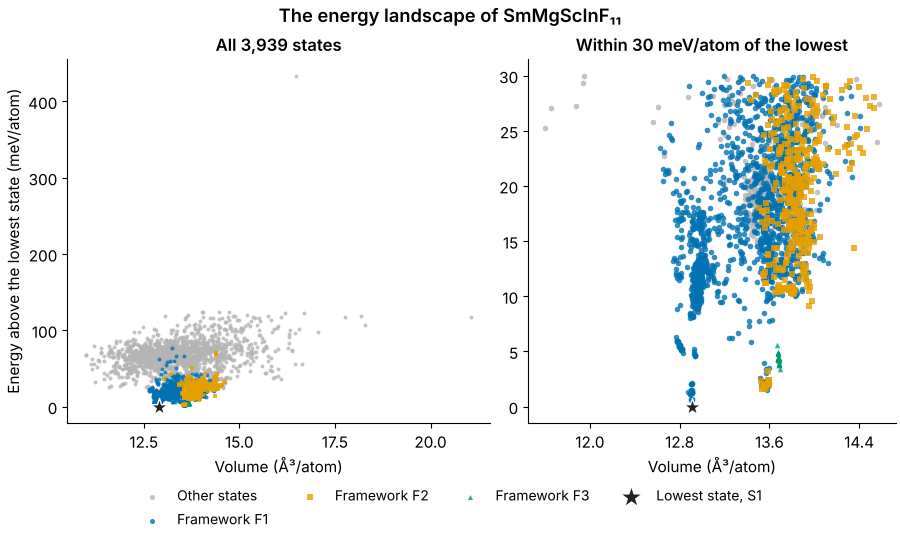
The energy and volume of the 3,939 states that the search relaxed fully, of which 2,336 lie within 30 meV/atom of the lowest. The lowest, S1, has space group C2/c and 12.91 Å³/atom. Only the lower starts were followed to the end, so high states are under-counted. A framework's colour marks any state that loosely matches its geometry, in a cell of any size.

## The low-lying structures

S1, with 60 atoms in the cell that was calculated:
C2/c; a 26.509, b 6.691, c 8.967, α 90.0, β 103.1, γ 90.0
Sm 8f 0.390 0.743 0.913
Mg 4d 0.250 0.750 0.000
Mg 4e 0.000 0.221 0.750
Sc 8f 0.055 0.270 0.170
In 8f 0.309 0.802 0.444
F 8f 0.153 0.703 0.331
F 8f 0.027 0.269 0.381
F 8f 0.311 0.870 0.939
F 8f 0.116 0.413 0.088
F 8f 0.223 0.705 0.782
F 8f 0.238 0.933 0.494
F 8f 0.384 0.731 0.159
F 8f 0.044 0.573 0.184
F 8f 0.051 0.962 0.186
F 8f 0.351 0.452 0.908
F 8f 0.458 0.700 0.549
Sm has 8 F at 2.20–2.52 Å; Mg has 6 F at 1.89–2.14 Å; Sc has 7 F at 1.97–2.18 Å; In has 7 F at 2.01–2.21 Å.
Volume 12.91 Å³/atom. Energy 0.0 meV/atom.
By those neighbours, no two Sm share an anion; no two Mg share an anion; the Sc polyhedra share edges with one another and form isolated groups; the In polyhedra share edges with one another and form isolated groups. All the bonds between cations and anions together form a three-dimensional network.

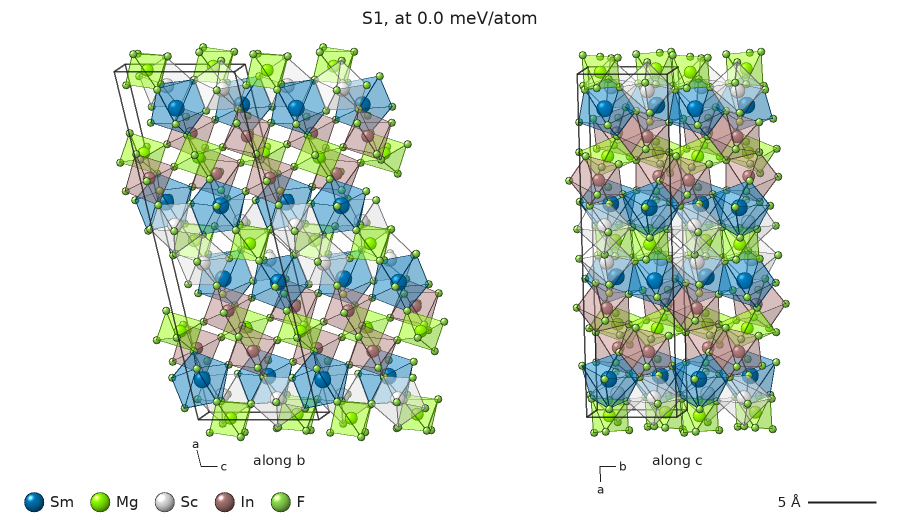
S1, at 0.0 meV/atom, seen along b (left) and along c (right), with its conventional cell outlined. Polyhedra are drawn round Sm, Mg, Sc and In.

S2, with 60 atoms in the cell that was calculated:
P1; a 6.694, b 8.971, c 13.657, α 77.3, β 75.9, γ 90.0
Sm 0.783 0.294 0.471
Sm 0.003 0.973 0.030
Sm 0.267 0.799 0.472
Sm 0.489 0.473 0.031
Mg 0.636 0.387 0.750
Mg 0.917 0.136 0.250
Mg 0.136 0.885 0.750
Mg 0.359 0.636 0.250
Sc 0.644 0.828 0.633
Sc 0.922 0.555 0.140
Sc 0.462 0.056 0.140
Sc 0.352 0.215 0.360
In 0.629 0.942 0.867
In 0.812 0.715 0.362
In 0.247 0.329 0.633
In 0.025 0.442 0.868
F 0.585 0.717 0.945
F 0.897 0.767 0.194
F 0.575 0.322 0.630
F 0.687 0.050 0.558
F 0.838 0.473 0.019
F 0.954 0.945 0.871
F 0.655 0.169 0.805
F 0.446 0.878 0.772
F 0.064 0.668 0.805
F 0.320 0.825 0.630
F 0.433 0.296 0.482
F 0.788 0.539 0.486
F 0.609 0.571 0.161
F 0.226 0.571 0.148
F 0.022 0.726 0.018
F 0.036 0.292 0.548
F 0.666 0.200 0.339
F 0.901 0.938 0.336
F 0.980 0.336 0.166
F 0.048 0.203 0.352
F 0.840 0.501 0.305
F 0.664 0.974 0.019
F 0.992 0.217 0.945
F 0.434 0.267 0.195
F 0.207 0.103 0.697
F 0.280 0.554 0.556
F 0.332 0.978 0.951
F 0.308 0.381 0.774
F 0.829 0.889 0.726
F 0.621 0.606 0.694
F 0.695 0.447 0.872
F 0.965 0.392 0.727
F 0.934 0.794 0.551
F 0.248 0.045 0.483
F 0.150 0.071 0.147
F 0.754 0.068 0.163
F 0.484 0.227 0.018
F 0.606 0.799 0.486
F 0.129 0.698 0.355
F 0.301 0.434 0.333
F 0.378 0.837 0.167
F 0.515 0.704 0.340
F 0.377 0.005 0.306
F 0.236 0.477 0.953
Sm has 8 F at 2.20–2.55 Å; Mg has 6 F at 1.89–2.16 Å; Sc has 7 F at 1.97–2.18 Å; In has 7 F at 2.01–2.22 Å.
Volume 12.91 Å³/atom. Energy +0.6 meV/atom.
By those neighbours, no two Sm share an anion; no two Mg share an anion; the Sc polyhedra share edges with one another and form isolated groups; the In polyhedra share edges with one another and form isolated groups. All the bonds between cations and anions together form a three-dimensional network.

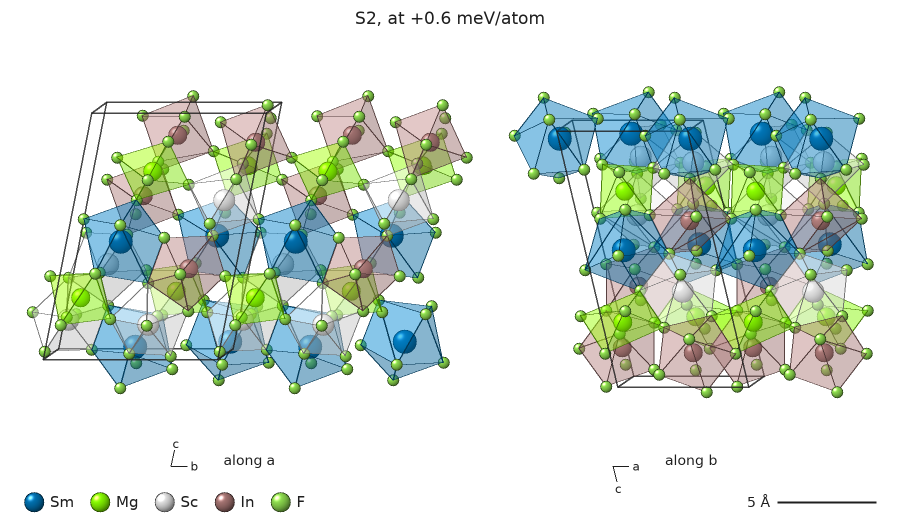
S2, at +0.6 meV/atom, seen along a (left) and along b (right), with its conventional cell outlined. Polyhedra are drawn round Sm, Mg, Sc and In.

S3, with 60 atoms in the cell that was calculated:
P1; a 6.691, b 8.966, c 13.652, α 77.3, β 76.0, γ 89.9
Sm 0.254 0.706 0.530
Sm 0.029 0.028 0.970
Sm 0.742 0.202 0.529
Sm 0.514 0.529 0.970
Mg 0.383 0.614 0.251
Mg 0.166 0.868 0.750
Mg 0.886 0.116 0.251
Mg 0.609 0.367 0.748
Sc 0.277 0.173 0.368
Sc 0.173 0.288 0.637
Sc 0.601 0.945 0.860
Sc 0.711 0.785 0.640
In 0.495 0.060 0.134
In 0.061 0.449 0.859
In 0.878 0.673 0.368
In 0.889 0.559 0.133
F 0.534 0.285 0.055
F 0.089 0.234 0.803
F 0.203 0.676 0.372
F 0.239 0.951 0.445
F 0.853 0.539 0.980
F 0.823 0.054 0.131
F 0.452 0.833 0.196
F 0.217 0.125 0.229
F 0.863 0.333 0.197
F 0.951 0.177 0.371
F 0.914 0.699 0.521
F 0.283 0.460 0.517
F 0.765 0.439 0.836
F 0.376 0.422 0.854
F 0.024 0.273 0.985
F 0.584 0.714 0.451
F 0.002 0.795 0.664
F 0.214 0.067 0.665
F 0.165 0.670 0.835
F 0.400 0.809 0.646
F 0.147 0.500 0.692
F 0.679 0.021 0.984
F 0.939 0.785 0.058
F 0.626 0.735 0.805
F 0.908 0.899 0.305
F 0.831 0.447 0.444
F 0.282 0.030 0.048
F 0.079 0.618 0.228
F 0.553 0.110 0.276
F 0.318 0.394 0.307
F 0.563 0.555 0.129
F 0.689 0.611 0.273
F 0.486 0.202 0.452
F 0.742 0.956 0.517
F 0.298 0.941 0.849
F 0.914 0.927 0.841
F 0.488 0.775 0.982
F 0.095 0.212 0.513
F 0.476 0.295 0.648
F 0.615 0.568 0.666
F 0.565 0.166 0.831
F 0.860 0.306 0.657
F 0.685 0.997 0.694
F 0.184 0.518 0.049
Sm has 8 F at 2.20–2.55 Å; Mg has 6 F at 1.89–2.17 Å; Sc has 7 F at 1.96–2.18 Å; In has 7 F at 2.01–2.22 Å.
Volume 12.90 Å³/atom. Energy +0.6 meV/atom.
By those neighbours, no two Sm share an anion; no two Mg share an anion; the Sc polyhedra share corners and edges with one another and form isolated groups; the In polyhedra share corners and edges with one another and form isolated groups. All the bonds between cations and anions together form a three-dimensional network.

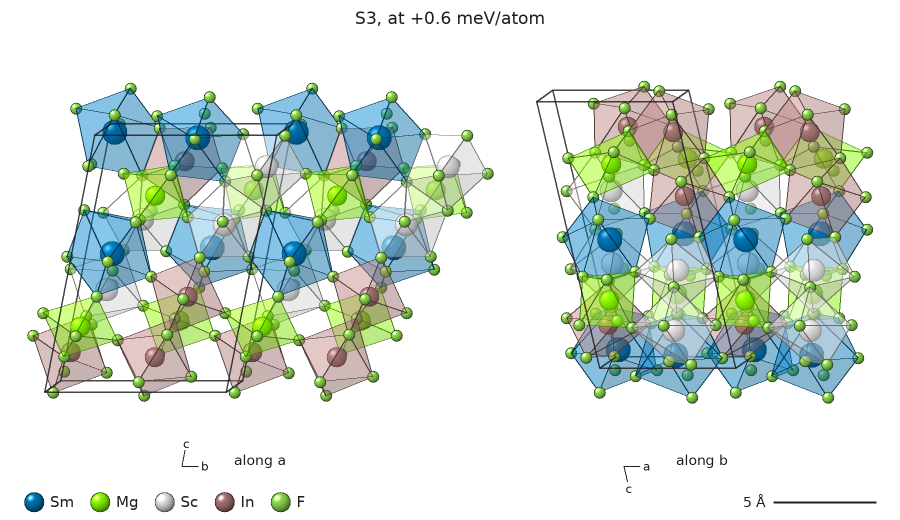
S3, at +0.6 meV/atom, seen along a (left) and along b (right), with its conventional cell outlined. Polyhedra are drawn round Sm, Mg, Sc and In.

S4, with 60 atoms in the cell that was calculated:
P1; a 6.692, b 8.967, c 13.651, α 77.3, β 76.0, γ 89.9
Sm 0.258 0.705 0.529
Sm 0.031 0.029 0.971
Sm 0.743 0.204 0.529
Sm 0.518 0.527 0.969
Mg 0.388 0.613 0.250
Mg 0.164 0.866 0.752
Mg 0.888 0.116 0.251
Mg 0.607 0.364 0.750
Sc 0.278 0.172 0.369
Sc 0.061 0.447 0.859
Sc 0.172 0.288 0.639
Sc 0.600 0.944 0.862
In 0.496 0.059 0.135
In 0.882 0.672 0.367
In 0.894 0.559 0.132
In 0.711 0.783 0.640
F 0.534 0.283 0.055
F 0.089 0.236 0.805
F 0.208 0.675 0.371
F 0.240 0.950 0.445
F 0.858 0.534 0.979
F 0.825 0.055 0.131
F 0.457 0.832 0.196
F 0.219 0.124 0.229
F 0.867 0.333 0.196
F 0.953 0.179 0.371
F 0.919 0.694 0.520
F 0.285 0.458 0.518
F 0.770 0.437 0.835
F 0.372 0.424 0.854
F 0.029 0.276 0.982
F 0.588 0.714 0.450
F 0.007 0.794 0.664
F 0.208 0.066 0.668
F 0.157 0.664 0.834
F 0.396 0.810 0.645
F 0.146 0.498 0.695
F 0.680 0.021 0.985
F 0.941 0.784 0.057
F 0.625 0.732 0.807
F 0.911 0.899 0.304
F 0.833 0.447 0.442
F 0.283 0.028 0.049
F 0.083 0.618 0.227
F 0.555 0.110 0.277
F 0.322 0.394 0.307
F 0.568 0.554 0.128
F 0.693 0.611 0.272
F 0.487 0.201 0.453
F 0.747 0.959 0.514
F 0.297 0.936 0.852
F 0.913 0.926 0.842
F 0.491 0.773 0.983
F 0.096 0.212 0.514
F 0.475 0.291 0.650
F 0.608 0.563 0.665
F 0.557 0.165 0.835
F 0.859 0.305 0.659
F 0.683 0.999 0.696
F 0.188 0.519 0.048
Sm has 8 F at 2.20–2.54 Å; Mg has 6 F at 1.89–2.17 Å; Sc has 7 F at 1.96–2.18 Å; In has 7 F at 2.01–2.22 Å.
Volume 12.90 Å³/atom. Energy +0.7 meV/atom.
By those neighbours, no two Sm share an anion; no two Mg share an anion; the Sc polyhedra share corners and edges with one another and form isolated groups; the In polyhedra share corners and edges with one another and form isolated groups. All the bonds between cations and anions together form a three-dimensional network.

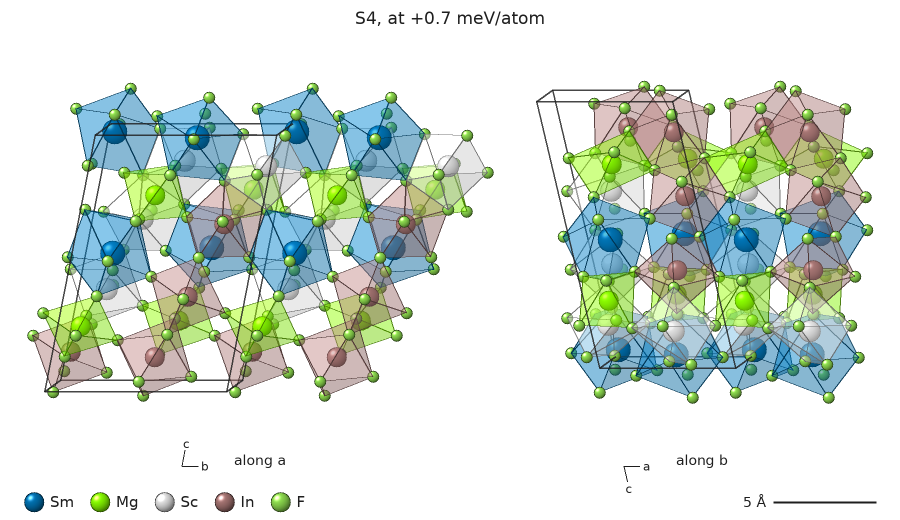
S4, at +0.7 meV/atom, seen along a (left) and along b (right), with its conventional cell outlined. Polyhedra are drawn round Sm, Mg, Sc and In.

S5, with 60 atoms in the cell that was calculated:
P1; a 6.693, b 8.971, c 13.656, α 77.3, β 75.9, γ 90.0
Sm 0.784 0.294 0.471
Sm 0.003 0.971 0.031
Sm 0.267 0.797 0.472
Sm 0.490 0.473 0.031
Mg 0.636 0.381 0.752
Mg 0.918 0.135 0.250
Mg 0.133 0.884 0.753
Mg 0.359 0.634 0.250
Sc 0.626 0.940 0.871
Sc 0.923 0.554 0.140
Sc 0.462 0.055 0.141
Sc 0.353 0.214 0.361
In 0.641 0.826 0.636
In 0.813 0.715 0.362
In 0.248 0.327 0.633
In 0.026 0.440 0.869
F 0.585 0.718 0.946
F 0.897 0.766 0.194
F 0.576 0.319 0.631
F 0.688 0.051 0.558
F 0.839 0.472 0.019
F 0.949 0.944 0.873
F 0.649 0.162 0.809
F 0.441 0.880 0.778
F 0.062 0.666 0.806
F 0.315 0.824 0.632
F 0.434 0.294 0.483
F 0.784 0.538 0.487
F 0.610 0.570 0.162
F 0.227 0.570 0.149
F 0.023 0.725 0.018
F 0.037 0.293 0.548
F 0.666 0.198 0.339
F 0.905 0.937 0.336
F 0.980 0.335 0.166
F 0.049 0.202 0.352
F 0.842 0.500 0.305
F 0.663 0.973 0.018
F 0.992 0.215 0.946
F 0.435 0.266 0.196
F 0.205 0.101 0.698
F 0.282 0.552 0.558
F 0.336 0.974 0.953
F 0.307 0.376 0.775
F 0.824 0.890 0.732
F 0.615 0.600 0.698
F 0.696 0.444 0.873
F 0.964 0.388 0.728
F 0.938 0.789 0.552
F 0.248 0.043 0.483
F 0.150 0.069 0.148
F 0.754 0.066 0.163
F 0.483 0.226 0.019
F 0.605 0.800 0.485
F 0.129 0.695 0.355
F 0.303 0.433 0.333
F 0.379 0.836 0.168
F 0.516 0.702 0.340
F 0.378 0.003 0.306
F 0.237 0.477 0.953
Sm has 8 F at 2.20–2.55 Å; Mg has 6 F at 1.89–2.17 Å; Sc has 7 F at 1.97–2.19 Å; In has 7 F at 2.01–2.22 Å.
Volume 12.91 Å³/atom. Energy +0.7 meV/atom.
By those neighbours, no two Sm share an anion; no two Mg share an anion; the Sc polyhedra share corners and edges with one another and form isolated groups; the In polyhedra share corners and edges with one another and form isolated groups. All the bonds between cations and anions together form a three-dimensional network.

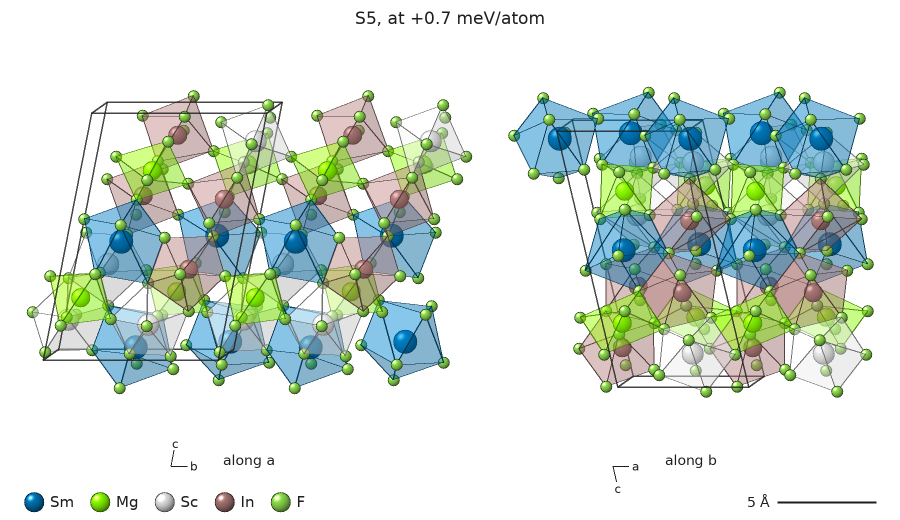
S5, at +0.7 meV/atom, seen along a (left) and along b (right), with its conventional cell outlined. Polyhedra are drawn round Sm, Mg, Sc and In.

S6, with 60 atoms in the cell that was calculated:
P1; a 6.693, b 8.972, c 13.636, α 77.2, β 76.0, γ 89.9
Sm 0.259 0.706 0.527
Sm 0.032 0.028 0.970
Sm 0.744 0.206 0.527
Sm 0.516 0.528 0.970
Mg 0.385 0.614 0.251
Mg 0.166 0.867 0.750
Mg 0.888 0.114 0.251
Mg 0.609 0.365 0.748
Sc 0.279 0.173 0.367
Sc 0.174 0.288 0.637
Sc 0.880 0.673 0.367
Sc 0.602 0.945 0.860
In 0.498 0.059 0.133
In 0.063 0.449 0.859
In 0.892 0.558 0.133
In 0.712 0.785 0.639
F 0.536 0.284 0.055
F 0.090 0.233 0.803
F 0.202 0.676 0.371
F 0.241 0.951 0.444
F 0.855 0.538 0.980
F 0.826 0.052 0.131
F 0.455 0.833 0.196
F 0.218 0.123 0.229
F 0.864 0.332 0.196
F 0.954 0.179 0.369
F 0.918 0.698 0.516
F 0.287 0.459 0.516
F 0.767 0.440 0.834
F 0.378 0.422 0.854
F 0.025 0.272 0.985
F 0.591 0.712 0.448
F 0.008 0.792 0.663
F 0.210 0.067 0.665
F 0.167 0.669 0.835
F 0.397 0.810 0.643
F 0.149 0.499 0.692
F 0.682 0.020 0.984
F 0.942 0.784 0.057
F 0.626 0.734 0.806
F 0.907 0.895 0.306
F 0.833 0.451 0.441
F 0.285 0.029 0.047
F 0.077 0.619 0.230
F 0.555 0.110 0.276
F 0.321 0.394 0.306
F 0.567 0.556 0.129
F 0.694 0.614 0.274
F 0.487 0.203 0.451
F 0.746 0.962 0.513
F 0.300 0.940 0.849
F 0.915 0.925 0.841
F 0.489 0.774 0.982
F 0.097 0.213 0.512
F 0.476 0.293 0.649
F 0.610 0.564 0.663
F 0.565 0.166 0.833
F 0.862 0.307 0.656
F 0.686 0.000 0.694
F 0.187 0.518 0.050
Sm has 8 F at 2.20–2.55 Å; Mg has 6 F at 1.88–2.17 Å; Sc has 7 F at 1.96–2.18 Å; In has 7 F at 2.01–2.22 Å.
Volume 12.89 Å³/atom. Energy +1.1 meV/atom.
By those neighbours, no two Sm share an anion; no two Mg share an anion; the Sc polyhedra share corners with one another and form isolated groups; the In polyhedra share corners with one another and form isolated groups. All the bonds between cations and anions together form a three-dimensional network.

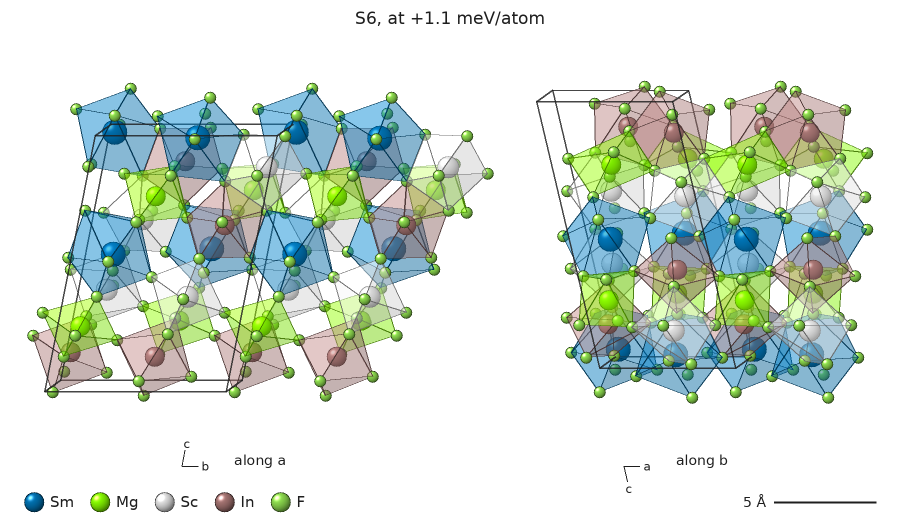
S6, at +1.1 meV/atom, seen along a (left) and along b (right), with its conventional cell outlined. Polyhedra are drawn round Sm, Mg, Sc and In.

S7, with 60 atoms in the cell that was calculated:
P1; a 6.693, b 8.973, c 13.637, α 77.2, β 76.0, γ 89.9
Sm 0.257 0.706 0.528
Sm 0.029 0.026 0.971
Sm 0.742 0.205 0.528
Sm 0.514 0.528 0.970
Mg 0.386 0.614 0.249
Mg 0.164 0.867 0.750
Mg 0.886 0.119 0.250
Mg 0.607 0.365 0.748
Sc 0.276 0.174 0.368
Sc 0.172 0.288 0.637
Sc 0.893 0.559 0.131
Sc 0.600 0.945 0.861
In 0.495 0.059 0.134
In 0.061 0.448 0.859
In 0.881 0.674 0.365
In 0.710 0.784 0.639
F 0.533 0.284 0.055
F 0.087 0.233 0.803
F 0.205 0.675 0.369
F 0.238 0.951 0.443
F 0.854 0.536 0.982
F 0.823 0.054 0.130
F 0.455 0.833 0.196
F 0.218 0.126 0.228
F 0.868 0.337 0.193
F 0.951 0.181 0.369
F 0.917 0.695 0.518
F 0.285 0.459 0.516
F 0.765 0.440 0.835
F 0.376 0.422 0.855
F 0.026 0.271 0.985
F 0.586 0.715 0.447
F 0.006 0.793 0.663
F 0.208 0.067 0.665
F 0.163 0.669 0.835
F 0.395 0.811 0.644
F 0.147 0.499 0.692
F 0.679 0.020 0.985
F 0.939 0.781 0.058
F 0.624 0.734 0.806
F 0.911 0.900 0.303
F 0.830 0.449 0.441
F 0.282 0.028 0.048
F 0.079 0.616 0.224
F 0.554 0.112 0.275
F 0.320 0.395 0.305
F 0.569 0.555 0.128
F 0.697 0.611 0.269
F 0.484 0.202 0.452
F 0.746 0.960 0.513
F 0.297 0.940 0.849
F 0.912 0.925 0.841
F 0.487 0.774 0.982
F 0.094 0.213 0.512
F 0.474 0.292 0.649
F 0.606 0.564 0.663
F 0.563 0.166 0.833
F 0.859 0.307 0.657
F 0.684 0.000 0.695
F 0.182 0.521 0.049
Sm has 8 F at 2.20–2.55 Å; Mg has 6 F at 1.88–2.17 Å; Sc has 7 F at 1.96–2.18 Å; In has 7 F at 2.01–2.22 Å.
Volume 12.89 Å³/atom. Energy +1.2 meV/atom.
By those neighbours, no two Sm share an anion; no two Mg share an anion; the Sc polyhedra share corners with one another and form isolated groups; the In polyhedra share corners with one another and form isolated groups. All the bonds between cations and anions together form a three-dimensional network.

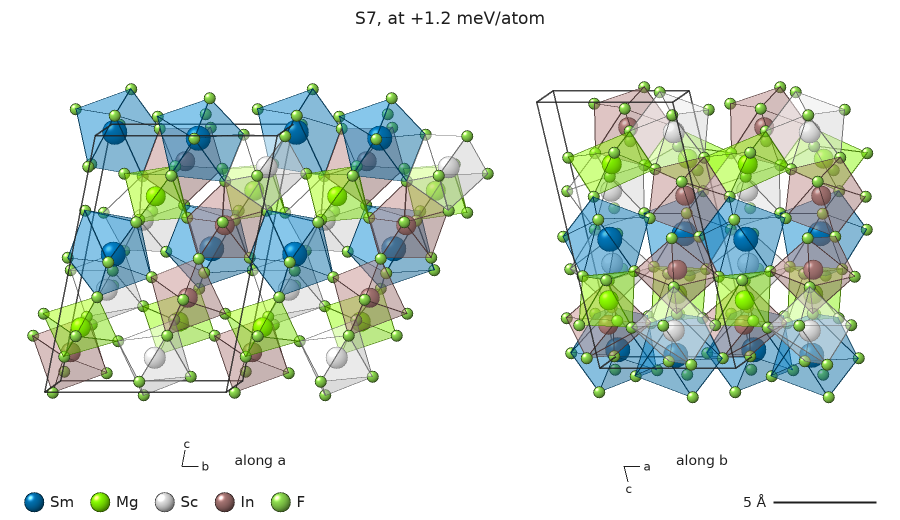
S7, at +1.2 meV/atom, seen along a (left) and along b (right), with its conventional cell outlined. Polyhedra are drawn round Sm, Mg, Sc and In.

S8, with 60 atoms in the cell that was calculated:
P1; a 6.697, b 8.975, c 13.654, α 77.3, β 75.8, γ 90.0
Sm 0.258 0.708 0.526
Sm 0.034 0.029 0.970
Sm 0.742 0.208 0.526
Sm 0.521 0.529 0.970
Mg 0.387 0.615 0.250
Mg 0.166 0.865 0.751
Mg 0.888 0.115 0.250
Mg 0.609 0.365 0.750
Sc 0.279 0.175 0.367
Sc 0.063 0.447 0.860
Sc 0.881 0.675 0.366
Sc 0.602 0.946 0.860
In 0.498 0.060 0.133
In 0.175 0.287 0.638
In 0.894 0.560 0.133
In 0.712 0.787 0.638
F 0.532 0.285 0.055
F 0.090 0.234 0.806
F 0.204 0.679 0.369
F 0.246 0.952 0.441
F 0.859 0.529 0.981
F 0.827 0.055 0.129
F 0.460 0.833 0.195
F 0.219 0.122 0.228
F 0.869 0.333 0.195
F 0.953 0.179 0.369
F 0.919 0.705 0.513
F 0.281 0.463 0.514
F 0.771 0.433 0.838
F 0.375 0.430 0.853
F 0.039 0.275 0.983
F 0.591 0.710 0.448
F 0.009 0.799 0.660
F 0.230 0.063 0.664
F 0.148 0.665 0.834
F 0.396 0.801 0.646
F 0.147 0.501 0.695
F 0.685 0.027 0.982
F 0.939 0.785 0.055
F 0.628 0.734 0.806
F 0.904 0.896 0.304
F 0.838 0.452 0.441
F 0.286 0.025 0.048
F 0.079 0.622 0.228
F 0.556 0.113 0.274
F 0.318 0.396 0.304
F 0.569 0.555 0.129
F 0.696 0.613 0.274
F 0.487 0.209 0.449
F 0.734 0.963 0.513
F 0.298 0.932 0.852
F 0.916 0.931 0.839
F 0.501 0.775 0.983
F 0.094 0.206 0.513
F 0.483 0.299 0.647
F 0.627 0.563 0.664
F 0.547 0.165 0.834
F 0.857 0.301 0.659
F 0.685 0.000 0.695
F 0.191 0.523 0.048
Sm has 8 F at 2.20–2.57 Å; Mg has 6 F at 1.89–2.17 Å; Sc has 7 F at 1.97–2.18 Å; In has 7 F at 2.01–2.22 Å.
Volume 12.91 Å³/atom. Energy +1.3 meV/atom.
By those neighbours, no two Sm share an anion; no two Mg share an anion; no two Sc share an anion; no two In share an anion. All the bonds between cations and anions together form a three-dimensional network.

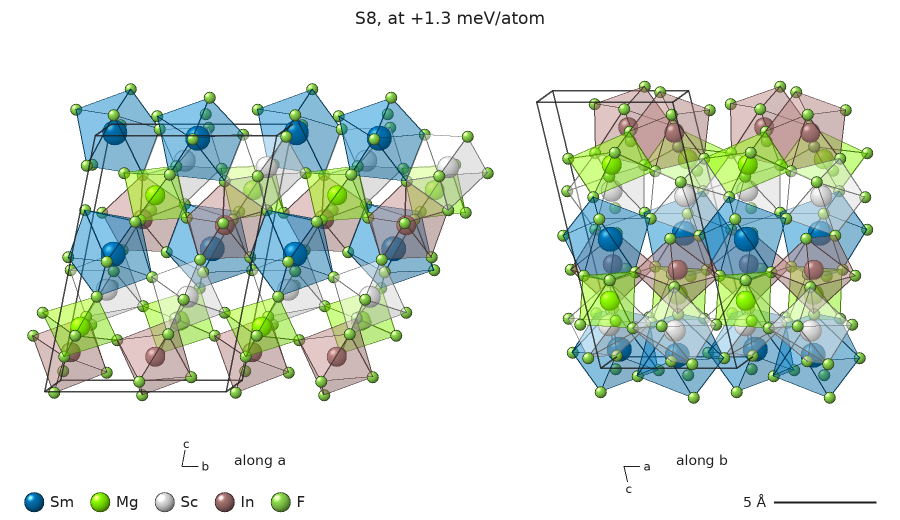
S8, at +1.3 meV/atom, seen along a (left) and along b (right), with its conventional cell outlined. Polyhedra are drawn round Sm, Mg, Sc and In.

S9, with 60 atoms in the cell that was calculated:
C2; a 26.475, b 6.696, c 8.976, α 90.0, β 103.2, γ 90.0
Sm 4c 0.389 0.360 0.158
Sm 4c 0.389 0.874 0.663
Mg 4c 0.250 0.367 0.252
Mg 2a 0.000 0.834 0.000
Mg 2b 0.000 0.391 0.500
Sc 4c 0.309 0.417 0.692
Sc 4c 0.055 0.345 0.920
In 4c 0.192 0.315 0.807
In 4c 0.056 0.883 0.420
F 4c 0.153 0.320 0.582
F 4c 0.028 0.883 0.636
F 4c 0.310 0.489 0.188
F 4c 0.346 0.412 0.914
F 4c 0.118 0.029 0.337
F 4c 0.223 0.320 0.034
F 4c 0.239 0.546 0.742
F 4c 0.222 0.909 0.529
F 4c 0.310 0.743 0.689
F 4c 0.384 0.704 0.160
F 4c 0.382 0.344 0.403
F 4c 0.045 0.190 0.433
F 4c 0.052 0.571 0.437
F 4c 0.350 0.069 0.156
F 4c 0.456 0.541 0.066
F 4c 0.456 0.307 0.803
F 4c 0.449 0.153 0.067
F 4c 0.028 0.346 0.131
F 4c 0.238 0.686 0.248
F 4c 0.350 0.168 0.658
F 4c 0.384 0.887 0.909
F 4c 0.459 0.910 0.299
Sm has 8 F at 2.20–2.54 Å; Mg has 6 F at 1.89–2.16 Å; Sc has 7 F at 1.97–2.18 Å; In has 7 F at 2.01–2.22 Å.
Volume 12.91 Å³/atom. Energy +1.3 meV/atom.
By those neighbours, no two Sm share an anion; no two Mg share an anion; the Sc polyhedra share edges with one another and form isolated groups; the In polyhedra share edges with one another and form isolated groups. All the bonds between cations and anions together form a three-dimensional network.

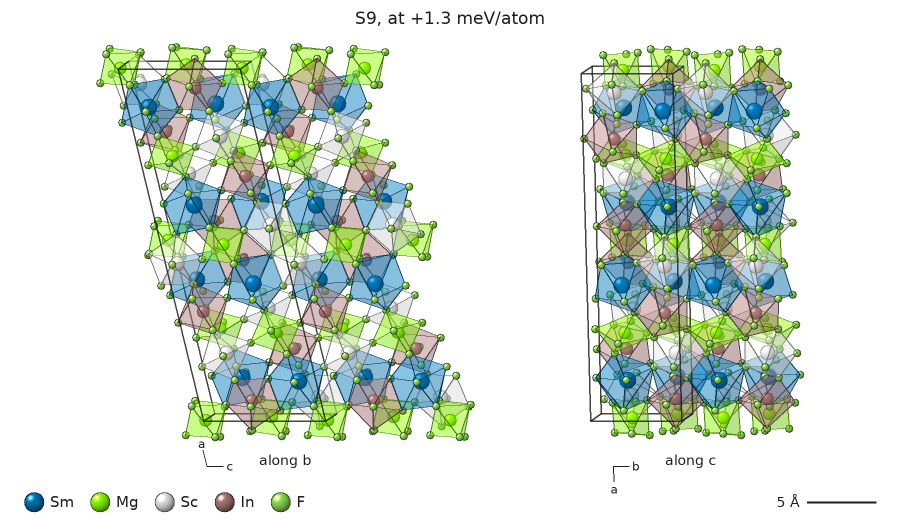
S9, at +1.3 meV/atom, seen along b (left) and along c (right), with its conventional cell outlined. Polyhedra are drawn round Sm, Mg, Sc and In.

S10, with 60 atoms in the cell that was calculated:
P-1; a 6.697, b 8.977, c 13.640, α 102.8, β 104.0, γ 90.0
Sm 2i 0.131 0.413 0.277
Sm 2i 0.354 0.092 0.721
Mg 1c 0.000 0.500 0.000
Mg 2i 0.221 0.250 0.500
Mg 1d 0.500 0.000 0.000
Sc 2i 0.214 0.830 0.389
Sc 2i 0.508 0.442 0.116
In 2i 0.111 0.943 0.117
In 2i 0.324 0.670 0.611
F 2i 0.855 0.832 0.806
F 2i 0.298 0.885 0.555
F 2i 0.186 0.441 0.120
F 2i 0.530 0.586 0.736
F 2i 0.560 0.064 0.880
F 2i 0.929 0.283 0.947
F 2i 0.172 0.995 0.977
F 2i 0.516 0.779 0.944
F 2i 0.110 0.659 0.267
F 2i 0.621 0.679 0.589
F 2i 0.008 0.688 0.605
F 2i 0.350 0.847 0.736
F 2i 0.799 0.408 0.198
F 2i 0.165 0.049 0.416
F 2i 0.232 0.448 0.586
F 2i 0.239 0.618 0.443
F 2i 0.703 0.091 0.733
F 2i 0.448 0.336 0.808
F 2i 0.099 0.092 0.797
F 2i 0.311 0.496 0.977
F 2i 0.088 0.182 0.601
F 2i 0.472 0.188 0.590
Sm has 8 F at 2.20–2.54 Å; Mg has 6 F at 1.89–2.18 Å; Sc has 7 F at 1.97–2.18 Å; In has 7 F at 2.01–2.22 Å.
Volume 12.91 Å³/atom. Energy +1.3 meV/atom.
By those neighbours, no two Sm share an anion; no two Mg share an anion; the Sc polyhedra share edges with one another and form isolated groups; the In polyhedra share edges with one another and form isolated groups. All the bonds between cations and anions together form a three-dimensional network.

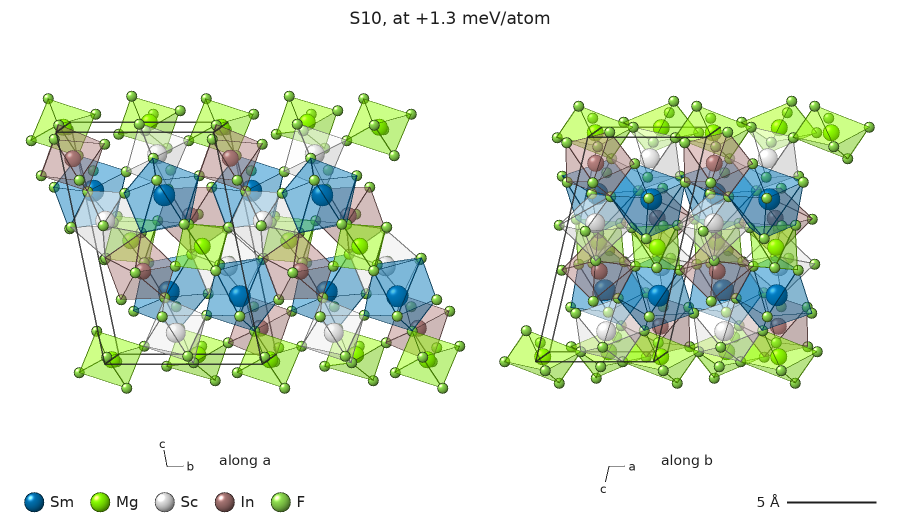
S10, at +1.3 meV/atom, seen along a (left) and along b (right), with its conventional cell outlined. Polyhedra are drawn round Sm, Mg, Sc and In.

S11, with 60 atoms in the cell that was calculated:
P-1; a 6.691, b 8.966, c 13.628, α 77.2, β 76.1, γ 89.8
Sm 2i 0.873 0.590 0.279
Sm 2i 0.641 0.913 0.722
Mg 1c 0.000 0.500 0.000
Mg 2i 0.778 0.752 0.502
Mg 1d 0.500 0.000 0.000
Sc 2i 0.893 0.057 0.116
Sc 2i 0.787 0.173 0.387
In 2i 0.675 0.334 0.609
In 2i 0.495 0.557 0.117
F 2i 0.148 0.165 0.806
F 2i 0.702 0.118 0.554
F 2i 0.821 0.560 0.122
F 2i 0.467 0.426 0.729
F 2i 0.288 0.899 0.739
F 2i 0.064 0.721 0.944
F 2i 0.165 0.992 0.024
F 2i 0.474 0.217 0.947
F 2i 0.568 0.062 0.119
F 2i 0.906 0.344 0.267
F 2i 0.380 0.325 0.584
F 2i 0.989 0.302 0.606
F 2i 0.632 0.158 0.736
F 2i 0.203 0.602 0.200
F 2i 0.814 0.951 0.416
F 2i 0.786 0.553 0.585
F 2i 0.761 0.384 0.442
F 2i 0.556 0.669 0.809
F 2i 0.695 0.501 0.978
F 2i 0.103 0.083 0.201
F 2i 0.911 0.828 0.600
F 2i 0.525 0.808 0.594
Sm has 8 F at 2.21–2.55 Å; Mg has 6 F at 1.88–2.18 Å; Sc has 7 F at 1.96–2.18 Å; In has 7 F at 2.01–2.22 Å.
Volume 12.88 Å³/atom. Energy +1.3 meV/atom.
By those neighbours, no two Sm share an anion; no two Mg share an anion; the Sc polyhedra share corners and edges with one another and form isolated groups; the In polyhedra share corners and edges with one another and form isolated groups. All the bonds between cations and anions together form a three-dimensional network.

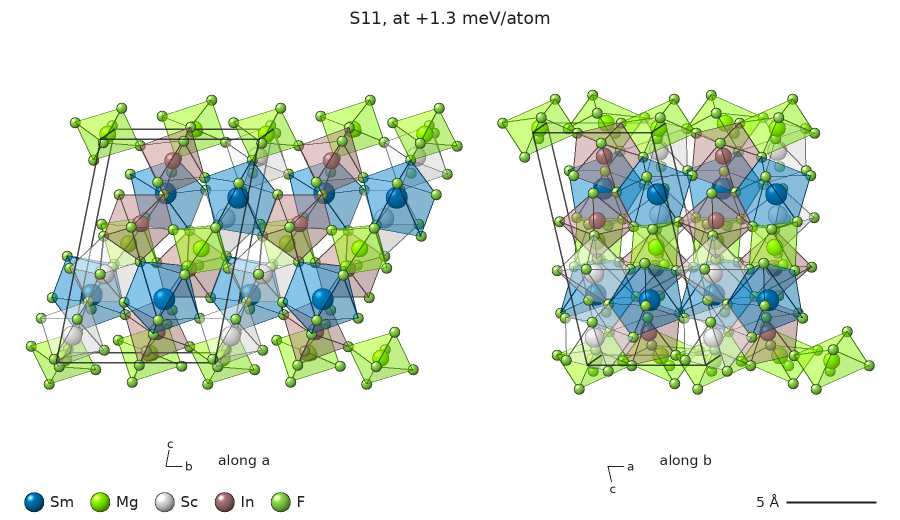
S11, at +1.3 meV/atom, seen along a (left) and along b (right), with its conventional cell outlined. Polyhedra are drawn round Sm, Mg, Sc and In.

S12, with 60 atoms in the cell that was calculated:
P1; a 6.697, b 8.976, c 13.654, α 77.2, β 75.8, γ 90.0
Sm 0.777 0.300 0.475
Sm 0.997 0.977 0.032
Sm 0.261 0.798 0.476
Sm 0.484 0.479 0.032
Mg 0.630 0.386 0.753
Mg 0.909 0.141 0.251
Mg 0.128 0.891 0.754
Mg 0.352 0.641 0.251
Sc 0.620 0.947 0.872
Sc 0.916 0.560 0.141
Sc 0.240 0.331 0.635
Sc 0.455 0.060 0.141
In 0.634 0.832 0.638
In 0.806 0.720 0.363
In 0.020 0.446 0.869
In 0.344 0.219 0.363
F 0.579 0.724 0.947
F 0.890 0.772 0.195
F 0.566 0.326 0.634
F 0.680 0.057 0.561
F 0.834 0.479 0.020
F 0.944 0.952 0.874
F 0.643 0.168 0.810
F 0.310 0.828 0.635
F 0.055 0.673 0.807
F 0.435 0.887 0.779
F 0.425 0.301 0.489
F 0.782 0.544 0.489
F 0.602 0.575 0.163
F 0.220 0.575 0.150
F 0.017 0.731 0.019
F 0.032 0.298 0.553
F 0.662 0.206 0.342
F 0.892 0.943 0.337
F 0.973 0.341 0.167
F 0.035 0.207 0.355
F 0.834 0.506 0.307
F 0.658 0.979 0.019
F 0.987 0.222 0.948
F 0.429 0.272 0.195
F 0.198 0.110 0.698
F 0.273 0.554 0.561
F 0.330 0.980 0.955
F 0.298 0.381 0.774
F 0.818 0.896 0.733
F 0.608 0.605 0.701
F 0.692 0.449 0.873
F 0.961 0.391 0.728
F 0.931 0.794 0.554
F 0.239 0.043 0.488
F 0.143 0.076 0.149
F 0.747 0.073 0.164
F 0.476 0.232 0.019
F 0.598 0.803 0.487
F 0.122 0.705 0.355
F 0.288 0.443 0.337
F 0.372 0.842 0.167
F 0.509 0.707 0.342
F 0.372 0.006 0.306
F 0.233 0.483 0.953
Sm has 8 F at 2.20–2.57 Å; Mg has 6 F at 1.89–2.17 Å; Sc has 7 F at 1.97–2.18 Å; In has 7 F at 2.01–2.22 Å.
Volume 12.91 Å³/atom. Energy +1.4 meV/atom.
By those neighbours, no two Sm share an anion; no two Mg share an anion; the Sc polyhedra share corners with one another and form isolated groups; the In polyhedra share corners with one another and form isolated groups. All the bonds between cations and anions together form a three-dimensional network.

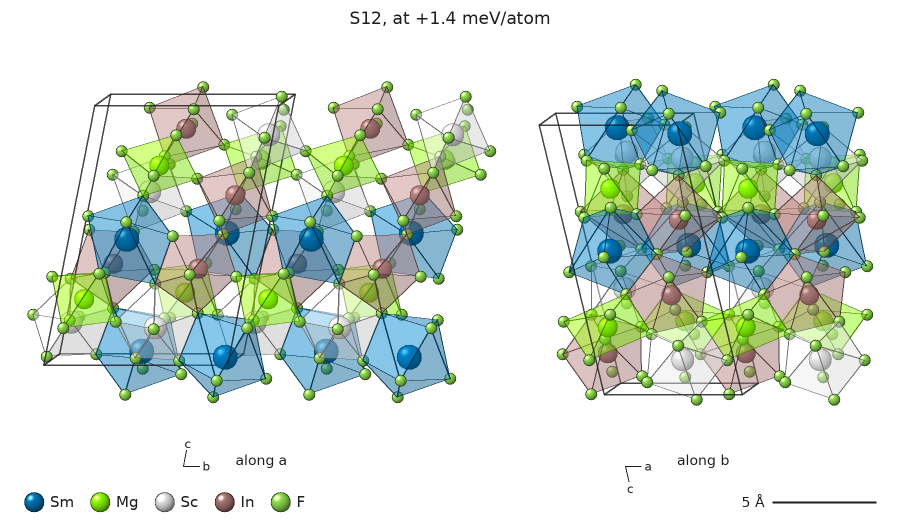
S12, at +1.4 meV/atom, seen along a (left) and along b (right), with its conventional cell outlined. Polyhedra are drawn round Sm, Mg, Sc and In.

S13, with 60 atoms in the cell that was calculated:
P1; a 6.696, b 8.975, c 13.652, α 77.2, β 75.8, γ 90.0
Sm 0.255 0.709 0.527
Sm 0.034 0.027 0.970
Sm 0.741 0.206 0.526
Sm 0.518 0.530 0.971
Mg 0.383 0.616 0.252
Mg 0.170 0.867 0.749
Mg 0.887 0.115 0.250
Mg 0.612 0.368 0.749
Sc 0.278 0.175 0.366
Sc 0.878 0.674 0.368
Sc 0.604 0.947 0.859
Sc 0.714 0.788 0.639
In 0.498 0.060 0.133
In 0.064 0.448 0.860
In 0.176 0.287 0.637
In 0.891 0.559 0.135
F 0.532 0.285 0.056
F 0.093 0.232 0.805
F 0.200 0.680 0.371
F 0.245 0.953 0.442
F 0.855 0.533 0.983
F 0.825 0.053 0.130
F 0.457 0.833 0.196
F 0.217 0.122 0.228
F 0.866 0.333 0.197
F 0.951 0.177 0.370
F 0.915 0.709 0.515
F 0.278 0.464 0.513
F 0.768 0.434 0.839
F 0.381 0.429 0.853
F 0.036 0.272 0.985
F 0.588 0.709 0.450
F 0.006 0.801 0.661
F 0.240 0.064 0.662
F 0.157 0.671 0.836
F 0.402 0.800 0.647
F 0.148 0.504 0.693
F 0.684 0.027 0.982
F 0.938 0.784 0.057
F 0.630 0.737 0.804
F 0.901 0.896 0.306
F 0.837 0.452 0.443
F 0.286 0.026 0.048
F 0.076 0.621 0.230
F 0.554 0.112 0.274
F 0.315 0.396 0.305
F 0.565 0.556 0.130
F 0.692 0.613 0.276
F 0.486 0.209 0.448
F 0.732 0.959 0.516
F 0.300 0.936 0.851
F 0.919 0.933 0.837
F 0.499 0.776 0.981
F 0.093 0.205 0.513
F 0.485 0.305 0.645
F 0.635 0.569 0.666
F 0.554 0.166 0.831
F 0.859 0.302 0.658
F 0.687 0.999 0.693
F 0.188 0.522 0.050
Sm has 8 F at 2.20–2.55 Å; Mg has 6 F at 1.89–2.17 Å; Sc has 7 F at 1.97–2.18 Å; In has 7 F at 2.01–2.23 Å.
Volume 12.91 Å³/atom. Energy +1.4 meV/atom.
By those neighbours, no two Sm share an anion; no two Mg share an anion; the Sc polyhedra share corners and edges with one another and form isolated groups; the In polyhedra share corners and edges with one another and form isolated groups. All the bonds between cations and anions together form a three-dimensional network.

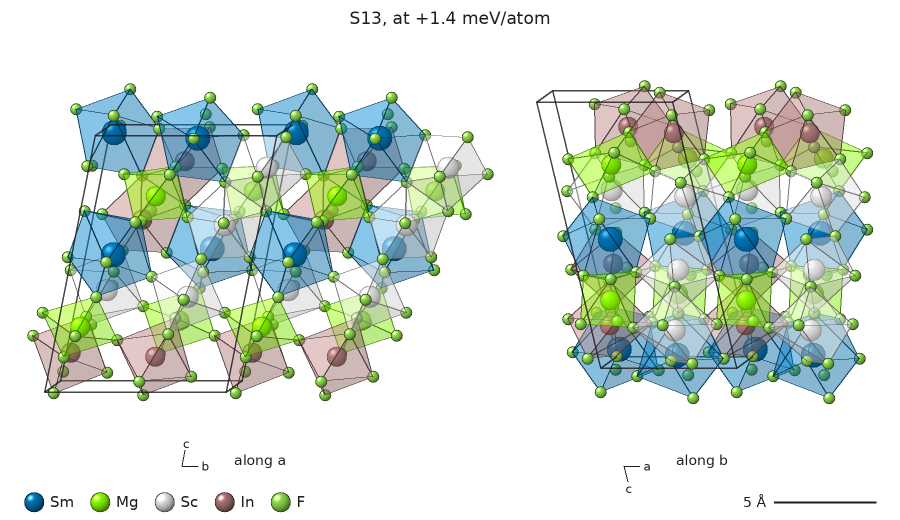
S13, at +1.4 meV/atom, seen along a (left) and along b (right), with its conventional cell outlined. Polyhedra are drawn round Sm, Mg, Sc and In.

S14, with 60 atoms in the cell that was calculated:
P1; a 6.697, b 8.975, c 13.654, α 77.2, β 75.8, γ 90.0
Sm 0.729 0.707 0.061
Sm 0.505 0.028 0.505
Sm 0.212 0.207 0.061
Sm 0.992 0.528 0.505
Mg 0.863 0.620 0.780
Mg 0.637 0.866 0.285
Mg 0.359 0.120 0.780
Mg 0.080 0.366 0.285
Sc 0.969 0.061 0.664
Sc 0.535 0.446 0.395
Sc 0.370 0.561 0.664
Sc 0.072 0.947 0.395
In 0.749 0.176 0.898
In 0.645 0.287 0.173
In 0.356 0.676 0.898
In 0.184 0.787 0.173
F 0.003 0.283 0.588
F 0.561 0.234 0.341
F 0.681 0.681 0.901
F 0.717 0.951 0.975
F 0.332 0.527 0.517
F 0.294 0.057 0.661
F 0.932 0.840 0.726
F 0.420 0.181 0.901
F 0.345 0.340 0.726
F 0.561 0.204 0.049
F 0.392 0.705 0.049
F 0.747 0.463 0.048
F 0.243 0.433 0.373
F 0.847 0.432 0.387
F 0.515 0.275 0.517
F 0.059 0.711 0.982
F 0.481 0.801 0.194
F 0.705 0.063 0.199
F 0.616 0.665 0.369
F 0.867 0.801 0.181
F 0.618 0.500 0.230
F 0.153 0.027 0.517
F 0.411 0.783 0.588
F 0.100 0.734 0.341
F 0.379 0.902 0.835
F 0.311 0.451 0.975
F 0.760 0.026 0.582
F 0.554 0.623 0.756
F 0.692 0.123 0.756
F 0.788 0.402 0.835
F 0.047 0.557 0.661
F 0.171 0.614 0.802
F 0.029 0.114 0.802
F 0.206 0.963 0.048
F 0.769 0.931 0.387
F 0.387 0.933 0.373
F 0.971 0.775 0.517
F 0.961 0.212 0.982
F 0.954 0.301 0.181
F 0.099 0.564 0.199
F 0.017 0.165 0.369
F 0.327 0.300 0.195
F 0.154 0.000 0.230
F 0.660 0.527 0.582
Sm has 8 F at 2.20–2.56 Å; Mg has 6 F at 1.89–2.18 Å; Sc has 7 F at 1.97–2.18 Å; In has 7 F at 2.01–2.21 Å.
Volume 12.91 Å³/atom. Energy +1.4 meV/atom.
By those neighbours, no two Sm share an anion; no two Mg share an anion; the Sc polyhedra share corners with one another and form isolated groups; the In polyhedra share corners with one another and form isolated groups. All the bonds between cations and anions together form a three-dimensional network.

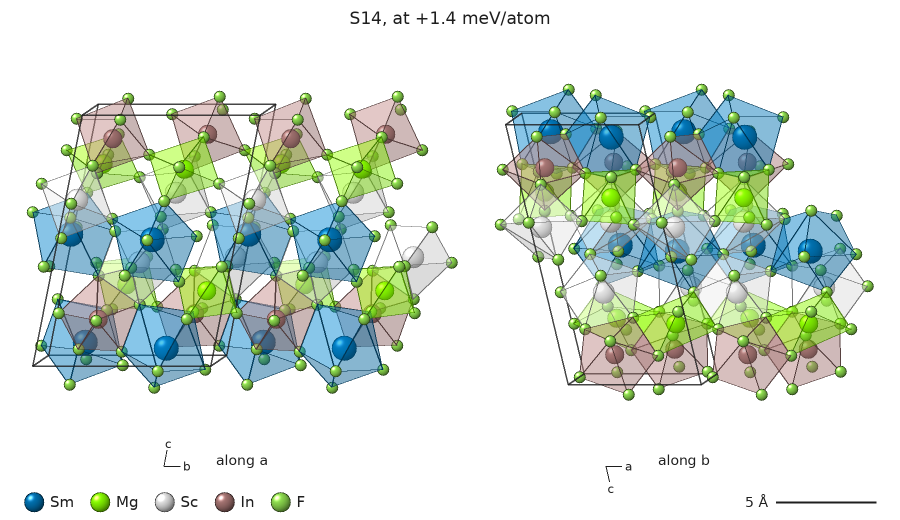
S14, at +1.4 meV/atom, seen along a (left) and along b (right), with its conventional cell outlined. Polyhedra are drawn round Sm, Mg, Sc and In.

S15, with 60 atoms in the cell that was calculated:
P1; a 6.696, b 8.972, c 13.645, α 77.2, β 75.9, γ 89.9
Sm 0.259 0.709 0.528
Sm 0.031 0.030 0.971
Sm 0.745 0.204 0.526
Sm 0.519 0.525 0.969
Mg 0.389 0.617 0.248
Mg 0.165 0.865 0.752
Mg 0.887 0.116 0.248
Mg 0.609 0.364 0.749
Sc 0.280 0.174 0.364
Sc 0.495 0.059 0.132
Sc 0.063 0.447 0.860
Sc 0.600 0.944 0.862
In 0.175 0.288 0.638
In 0.883 0.674 0.366
In 0.894 0.559 0.131
In 0.712 0.783 0.640
F 0.534 0.281 0.054
F 0.089 0.235 0.806
F 0.210 0.679 0.369
F 0.242 0.952 0.441
F 0.859 0.533 0.978
F 0.820 0.056 0.129
F 0.456 0.837 0.192
F 0.223 0.123 0.225
F 0.865 0.333 0.195
F 0.955 0.178 0.367
F 0.921 0.695 0.518
F 0.290 0.464 0.514
F 0.772 0.435 0.835
F 0.374 0.424 0.853
F 0.031 0.276 0.983
F 0.590 0.716 0.449
F 0.008 0.795 0.663
F 0.216 0.062 0.665
F 0.158 0.664 0.835
F 0.397 0.807 0.646
F 0.147 0.501 0.695
F 0.677 0.020 0.986
F 0.942 0.785 0.055
F 0.627 0.731 0.807
F 0.912 0.900 0.301
F 0.835 0.448 0.440
F 0.285 0.030 0.049
F 0.084 0.620 0.226
F 0.554 0.110 0.272
F 0.321 0.396 0.303
F 0.569 0.555 0.127
F 0.694 0.614 0.271
F 0.490 0.203 0.448
F 0.747 0.959 0.513
F 0.297 0.937 0.852
F 0.914 0.928 0.842
F 0.490 0.772 0.982
F 0.097 0.211 0.509
F 0.483 0.292 0.648
F 0.613 0.562 0.664
F 0.559 0.164 0.834
F 0.858 0.303 0.657
F 0.684 0.998 0.696
F 0.188 0.518 0.047
Sm has 8 F at 2.20–2.57 Å; Mg has 6 F at 1.88–2.19 Å; Sc has 7 F at 1.96–2.18 Å; In has 7 F at 2.01–2.22 Å.
Volume 12.90 Å³/atom. Energy +1.5 meV/atom.
By those neighbours, no two Sm share an anion; no two Mg share an anion; the Sc polyhedra share corners and edges with one another and form isolated groups; the In polyhedra share corners and edges with one another and form isolated groups. All the bonds between cations and anions together form a three-dimensional network.

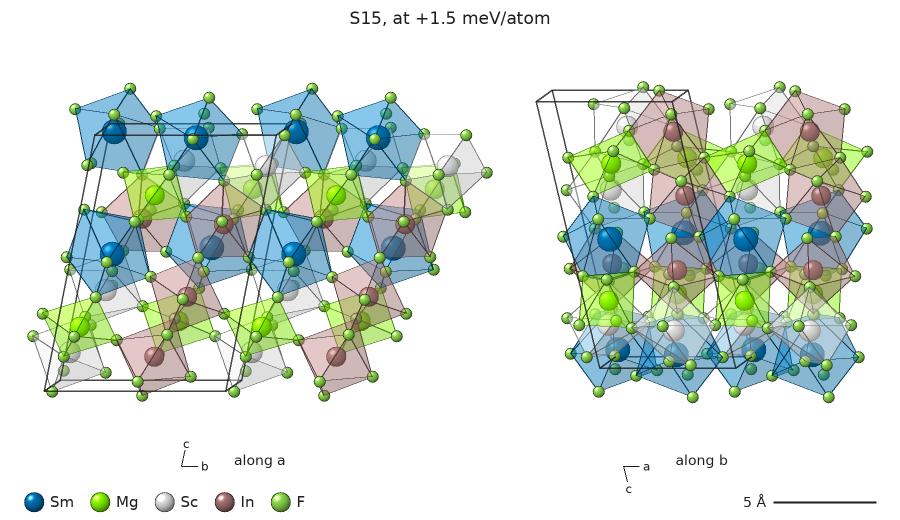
S15, at +1.5 meV/atom, seen along a (left) and along b (right), with its conventional cell outlined. Polyhedra are drawn round Sm, Mg, Sc and In.

S16, with 60 atoms in the cell that was calculated:
C2; a 26.470, b 6.697, c 8.976, α 90.0, β 103.2, γ 90.0
Sm 4c 0.111 0.105 0.340
Sm 4c 0.111 0.619 0.839
Mg 4c 0.249 0.114 0.253
Mg 2b 0.000 0.080 0.500
Mg 2a 0.000 0.637 0.000
Sc 4c 0.310 0.062 0.692
Sc 4c 0.445 0.090 0.579
In 4c 0.193 0.164 0.807
In 4c 0.444 0.629 0.081
F 4c 0.347 0.065 0.915
F 4c 0.472 0.628 0.864
F 4c 0.190 0.238 0.314
F 4c 0.044 0.287 0.434
F 4c 0.383 0.776 0.164
F 4c 0.278 0.072 0.471
F 4c 0.263 0.294 0.752
F 4c 0.276 0.661 0.966
F 4c 0.190 0.492 0.809
F 4c 0.117 0.451 0.342
F 4c 0.118 0.093 0.096
F 4c 0.455 0.936 0.066
F 4c 0.448 0.316 0.062
F 4c 0.149 0.810 0.340
F 4c 0.154 0.157 0.583
F 4c 0.044 0.050 0.697
F 4c 0.051 0.898 0.432
F 4c 0.472 0.090 0.369
F 4c 0.260 0.434 0.257
F 4c 0.151 0.910 0.845
F 4c 0.116 0.634 0.592
F 4c 0.041 0.653 0.201
Sm has 8 F at 2.20–2.55 Å; Mg has 6 F at 1.89–2.17 Å; Sc has 7 F at 1.97–2.17 Å; In has 7 F at 2.01–2.23 Å.
Volume 12.91 Å³/atom. Energy +1.5 meV/atom.
By those neighbours, no two Sm share an anion; no two Mg share an anion; the Sc polyhedra share corners and edges with one another and form isolated groups; the In polyhedra share corners and edges with one another and form isolated groups. All the bonds between cations and anions together form a three-dimensional network.

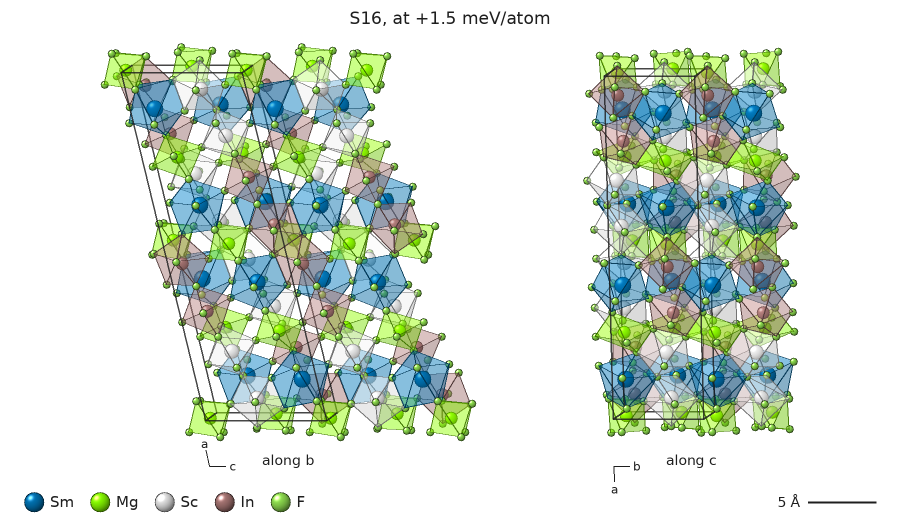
S16, at +1.5 meV/atom, seen along b (left) and along c (right), with its conventional cell outlined. Polyhedra are drawn round Sm, Mg, Sc and In.

S17, with 30 atoms in the cell that was calculated:
P1; a 5.518, b 5.614, c 13.938, α 80.4, β 80.3, γ 74.8
Sm 0.442 0.770 0.581
Sm 0.059 0.401 0.419
Mg 0.197 0.527 0.821
Mg 0.300 0.640 0.176
Sc 0.849 0.171 0.692
Sc 0.957 0.294 0.043
In 0.544 0.877 0.956
In 0.651 0.000 0.306
F 0.752 0.085 0.001
F 0.130 0.832 0.722
F 0.506 0.452 0.721
F 0.712 0.946 0.627
F 0.612 0.573 0.076
F 0.253 0.222 0.923
F 0.357 0.690 0.895
F 0.021 0.367 0.751
F 0.890 0.587 0.924
F 0.687 0.019 0.818
F 0.754 0.407 0.562
F 0.261 0.577 0.499
F 0.823 0.161 0.178
F 0.995 0.714 0.277
F 0.138 0.480 0.100
F 0.161 0.147 0.581
F 0.754 0.769 0.440
F 0.780 0.237 0.372
F 0.479 0.794 0.247
F 0.334 0.018 0.420
F 0.360 0.336 0.275
F 0.240 0.951 0.077
Sm has 8 F at 2.20–2.52 Å; Mg has 6 F at 1.93–2.03 Å; Sc has 7 F at 1.96–2.18 Å; In has 7 F at 2.01–2.20 Å.
Volume 13.58 Å³/atom. Energy +1.5 meV/atom.
By those neighbours, the Sm polyhedra share corners and edges with one another and form sheets; no two Mg share an anion; no two Sc share an anion; no two In share an anion. All the bonds between cations and anions together form a three-dimensional network.

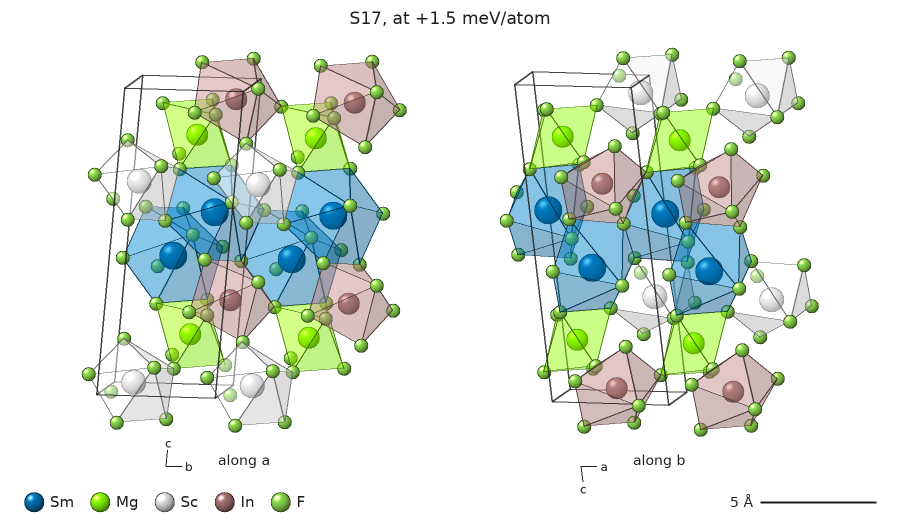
S17, at +1.5 meV/atom, seen along a (left) and along b (right), with its conventional cell outlined. Polyhedra are drawn round Sm, Mg, Sc and In.

S18, with 60 atoms in the cell that was calculated:
P1; a 6.696, b 8.972, c 13.644, α 77.2, β 75.9, γ 89.9
Sm 0.776 0.298 0.475
Sm 0.004 0.974 0.031
Sm 0.263 0.791 0.473
Sm 0.489 0.472 0.030
Mg 0.633 0.384 0.753
Mg 0.907 0.135 0.253
Mg 0.134 0.883 0.752
Mg 0.351 0.634 0.251
Sc 0.917 0.557 0.141
Sc 0.806 0.715 0.361
Sc 0.240 0.326 0.637
Sc 0.025 0.441 0.870
In 0.639 0.827 0.634
In 0.628 0.941 0.869
In 0.456 0.051 0.142
In 0.343 0.212 0.365
F 0.579 0.716 0.944
F 0.890 0.766 0.196
F 0.566 0.324 0.634
F 0.685 0.052 0.559
F 0.842 0.481 0.015
F 0.955 0.944 0.873
F 0.657 0.167 0.805
F 0.439 0.881 0.774
F 0.067 0.663 0.808
F 0.314 0.820 0.631
F 0.423 0.291 0.492
F 0.777 0.545 0.485
F 0.604 0.572 0.161
F 0.221 0.560 0.151
F 0.031 0.727 0.020
F 0.030 0.296 0.554
F 0.660 0.197 0.346
F 0.897 0.933 0.335
F 0.954 0.335 0.170
F 0.035 0.204 0.355
F 0.834 0.505 0.307
F 0.665 0.962 0.021
F 0.986 0.219 0.946
F 0.429 0.268 0.196
F 0.201 0.104 0.697
F 0.277 0.548 0.559
F 0.334 0.983 0.952
F 0.298 0.377 0.777
F 0.829 0.887 0.729
F 0.612 0.601 0.699
F 0.701 0.446 0.872
F 0.967 0.390 0.730
F 0.933 0.786 0.550
F 0.233 0.035 0.488
F 0.141 0.078 0.148
F 0.751 0.064 0.165
F 0.492 0.228 0.016
F 0.603 0.800 0.481
F 0.117 0.696 0.355
F 0.294 0.438 0.339
F 0.353 0.831 0.165
F 0.515 0.704 0.337
F 0.371 0.997 0.309
F 0.235 0.470 0.953
Sm has 8 F at 2.20–2.56 Å; Mg has 6 F at 1.88–2.19 Å; Sc has 7 F at 1.96–2.18 Å; In has 7 F at 2.01–2.23 Å.
Volume 12.90 Å³/atom. Energy +1.5 meV/atom.

S463, with 60 atoms in the cell that was calculated:
P1; a 5.267, b 10.248, c 15.466, α 97.1, β 90.1, γ 90.2
Sm 0.548 0.301 0.367
Sm 0.488 0.360 0.122
Sm 0.543 0.343 0.867
Sm 0.475 0.329 0.615
Mg 0.991 0.484 0.265
Mg 0.982 0.505 0.015
Mg 0.038 0.494 0.763
Mg 0.978 0.481 0.512
Sc 0.015 0.006 0.339
Sc 0.979 0.047 0.091
Sc 0.039 0.031 0.841
Sc 0.981 0.016 0.591
In 0.503 0.735 0.308
In 0.479 0.764 0.060
In 0.540 0.748 0.810
In 0.477 0.731 0.559
F 0.789 0.877 0.100
F 0.371 0.770 0.188
F 0.833 0.837 0.296
F 0.186 0.626 0.319
F 0.611 0.704 0.433
F 0.667 0.568 0.243
F 0.161 0.666 0.015
F 0.653 0.578 0.068
F 0.692 0.104 0.327
F 0.177 0.215 0.097
F 0.666 0.155 0.111
F 0.198 0.175 0.374
F 0.301 0.389 0.481
F 0.765 0.311 0.502
F 0.767 0.330 0.238
F 0.291 0.370 0.264
F 0.096 0.482 0.139
F 0.868 0.460 0.387
F 0.326 0.904 0.360
F 0.894 0.000 0.463
F 0.290 0.938 0.052
F 0.087 0.036 0.216
F 0.783 0.849 0.600
F 0.235 0.864 0.850
F 0.381 0.725 0.688
F 0.639 0.744 0.938
F 0.860 0.654 0.762
F 0.364 0.562 0.821
F 0.146 0.645 0.516
F 0.655 0.547 0.571
F 0.836 0.194 0.831
F 0.189 0.176 0.575
F 0.692 0.139 0.626
F 0.332 0.152 0.877
F 0.293 0.403 0.987
F 0.760 0.345 0.005
F 0.727 0.392 0.733
F 0.258 0.330 0.752
F 0.118 0.465 0.634
F 0.902 0.480 0.885
F 0.729 0.921 0.802
F 0.914 0.037 0.963
F 0.291 0.906 0.554
F 0.116 0.023 0.713
Sm has 7 or 8 F at 2.17–2.63 Å; Mg has 6 F at 1.88–2.06 Å; Sc has 6 F at 1.99–2.03 Å; In has 6 F at 2.02–2.14 Å.
Volume 13.81 Å³/atom. Energy +11.9 meV/atom.
By those neighbours, the Sm polyhedra share edges with one another and form chains; the Mg polyhedra share corners with one another and form chains; the Sc polyhedra share corners with one another and form chains; the In polyhedra share corners with one another and form chains. All the bonds between cations and anions together form a three-dimensional network.

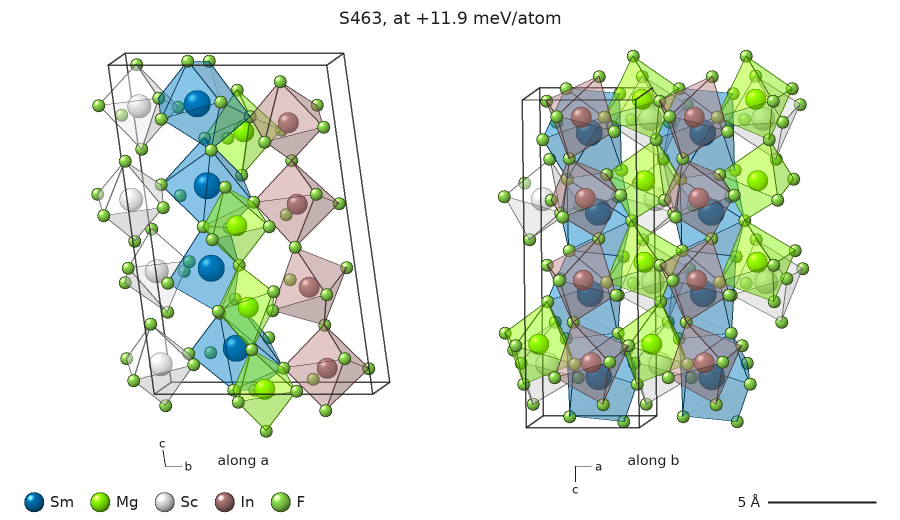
S463, at +11.9 meV/atom, seen along a (left) and along b (right), with its conventional cell outlined. Polyhedra are drawn round Sm, Mg, Sc and In.

S644, with 60 atoms in the cell that was calculated:
P1; a 5.268, b 10.030, c 15.435, α 86.6, β 89.3, γ 89.4
Sm 0.458 0.336 0.138
Sm 0.530 0.325 0.390
Sm 0.470 0.327 0.641
Sm 0.530 0.336 0.889
Mg 0.034 0.484 0.498
Mg 0.475 0.754 0.175
Mg 0.969 0.492 0.743
Mg 0.024 0.499 0.991
Sc 0.039 0.013 0.402
Sc 0.026 0.022 0.902
Sc 0.472 0.735 0.687
Sc 0.525 0.745 0.937
In 0.943 0.533 0.246
In 0.978 0.014 0.154
In 0.548 0.729 0.432
In 0.973 0.014 0.652
F 0.244 0.842 0.390
F 0.796 0.836 0.148
F 0.685 0.685 0.307
F 0.375 0.739 0.056
F 0.202 0.674 0.245
F 0.628 0.562 0.167
F 0.867 0.651 0.490
F 0.359 0.544 0.430
F 0.156 0.194 0.170
F 0.838 0.180 0.419
F 0.329 0.135 0.367
F 0.673 0.143 0.124
F 0.716 0.395 0.022
F 0.250 0.318 0.503
F 0.273 0.402 0.273
F 0.745 0.344 0.251
F 0.895 0.465 0.378
F 0.106 0.489 0.121
F 0.312 0.922 0.191
F 0.114 0.020 0.028
F 0.727 0.908 0.439
F 0.887 0.014 0.285
F 0.224 0.852 0.891
F 0.783 0.837 0.645
F 0.612 0.724 0.809
F 0.394 0.720 0.559
F 0.155 0.654 0.735
F 0.647 0.549 0.680
F 0.840 0.661 0.984
F 0.351 0.557 0.930
F 0.160 0.187 0.669
F 0.826 0.188 0.921
F 0.318 0.144 0.869
F 0.666 0.132 0.616
F 0.717 0.387 0.523
F 0.242 0.332 0.003
F 0.281 0.392 0.773
F 0.753 0.323 0.752
F 0.884 0.475 0.869
F 0.117 0.470 0.621
F 0.300 0.912 0.691
F 0.122 0.009 0.528
F 0.711 0.917 0.940
F 0.883 0.016 0.782
Sm has 8 F at 2.18–2.53 Å; Mg has 5 or 6 F at 1.88–2.09 Å; Sc has 6 F at 1.98–2.11 Å; In has 6 or 7 F at 1.98–2.27 Å.
Volume 13.57 Å³/atom. Energy +13.3 meV/atom.
By those neighbours, the Sm polyhedra share edges with one another and form chains; the Mg polyhedra share corners with one another and form isolated groups; the Sc polyhedra share corners with one another and form isolated groups and chains; the In polyhedra share corners with one another and form isolated groups. All the bonds between cations and anions together form a three-dimensional network.

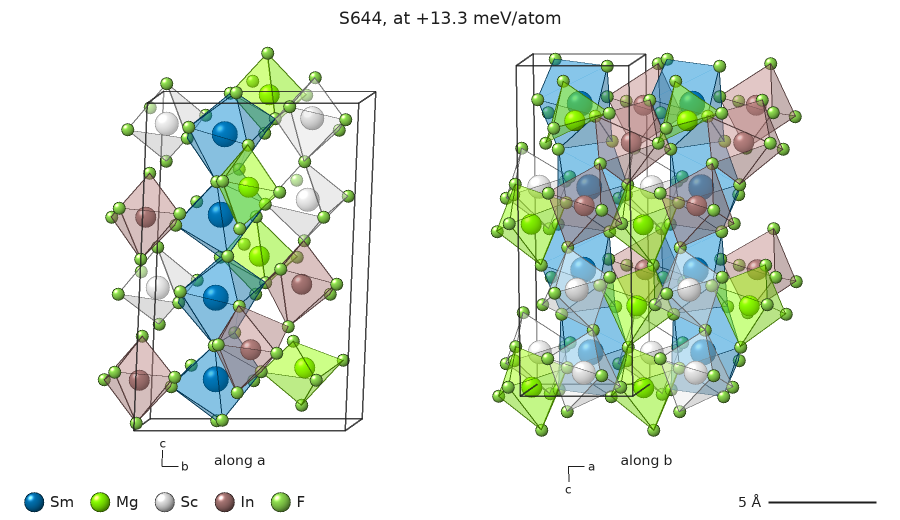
S644, at +13.3 meV/atom, seen along a (left) and along b (right), with its conventional cell outlined. Polyhedra are drawn round Sm, Mg, Sc and In.

S1421, with 15 atoms in the cell that was calculated:
Cm; a 8.991, b 6.848, c 7.533, α 90.0, β 114.9, γ 90.0
Sm 2a 0.480 0.500 0.978
Mg 2a 0.983 0.500 0.753
Sc 2a 0.999 0.500 0.232
In 2a 0.499 0.500 0.500
F 4b 0.004 0.811 0.288
F 4b 0.978 0.187 0.703
F 2a 0.754 0.500 0.116
F 2a 0.218 0.500 0.885
F 2a 0.746 0.500 0.640
F 2a 0.246 0.500 0.347
F 4b 0.986 0.668 0.994
F 2a 0.998 0.500 0.496
Sm has 6 F at 2.16–2.43 Å; Mg has 7 F at 1.92–2.18 Å; Sc has 7 F at 1.99–2.17 Å; In has 6 F at 2.02–2.08 Å.
Volume 14.02 Å³/atom. Energy +19.5 meV/atom.
By those neighbours, no two Sm share an anion; no two Mg share an anion; no two Sc share an anion; no two In share an anion. All the bonds between cations and anions together form a three-dimensional network.

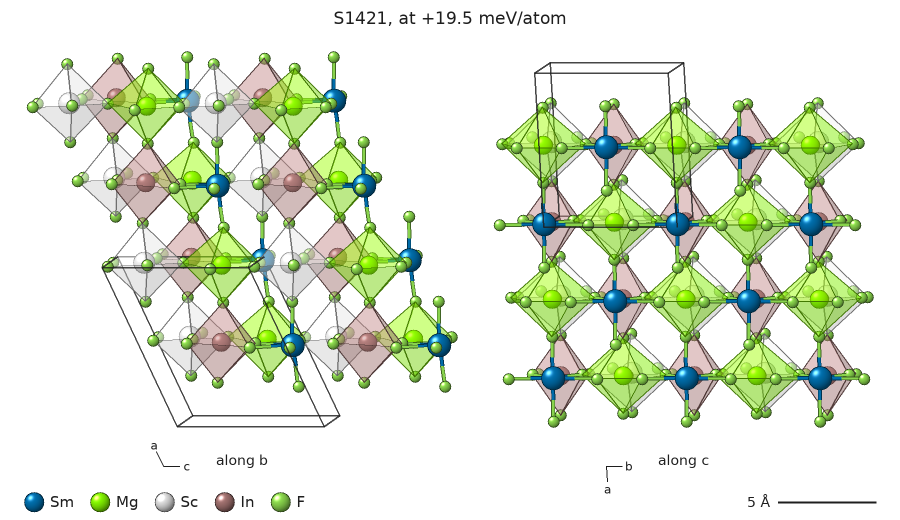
S1421, at +19.5 meV/atom, seen along b (left) and along c (right), with its conventional cell outlined. Polyhedra are drawn round Mg, Sc and In.

The lowest state's formation energy from the elements is -3.753 eV per atom. It lies at +38.3 meV/atom against the lowest mixture of the competing phases that were tried. At 0 K in this potential, SmMgScInF11 is unstable against decomposition into InF3, MgF2, ScF3 and SmF3. In this potential, at 100, 200, 300, 450, 600, 750 and 900 K SmMgScInF11 is unstable, and would split into InF3, MgF2, ScF3 and SmF3.
